# Inelastic neutron scattering: Lu6GeAu, polymorph F2

Lu6GeAu is treated as an alloy, with no charges.

The phonons here are calculated in the learned interatomic potential that was used for the structure search.

A neutron that creates a phonon loses that phonon's energy, so the scattering at each momentum transfer Q maps the spectrum. For one mode of angular frequency ω and eigenvector e, the strength is |Σ b·exp(−Q·U·Q/2)·(Q·e)/√m|²·(n + 1)·ħ/(2ω). Σ runs over the primitive cell's N atoms, b is the natural element's coherent scattering length in pymatgen's table, U the atom's mean square displacement, m its mass and n the mode's occupation. The dynamical matrix is taken at Q with the atoms' positions in its phases, so e already holds the phase factor through which the atoms interfere. S(Q, E) is the sum of the strengths in an energy bin, averaged over the directions of Q, and divided by N and by the bin's width. Modes under 0.1 THz are left out.

Polymorph F2 is an ensemble of orderings. This covers ordering F2-1 (C2, 48 atoms) and ordering F2-6 (C2, 48 atoms), which stand for 85% and 15% of its weight at 300 K, each for itself and for any uncalculated orderings that are assigned to it.

## Ordering F2-1

The phonons are the learned potential's, from a supercell of 1584 atoms. In each of 40 shells of Q, 0.25 1/Å thick, 100 vectors were drawn at random. The table gives S(Q, E) in thousandths of fm² per meV and atom, averaged over ranges of Q in 1/Å. Empty rows are skipped. Below the optical modes the scattering comes from few of the vectors, and is the least sure. Warming fills the low modes, but its thermal factor also weakens every one-phonon line, so the warm spectrum can lie under the cold one at high energies.

| Energy (meV) | 20 K, Q 0 to 2 | 20 K, Q 2 to 4 | 20 K, Q 4 to 6 | 20 K, Q 6 to 8 | 20 K, Q 8 to 10 | 300 K, Q 2 to 10 |
| --- | --- | --- | --- | --- | --- | --- |
| 0.0 to 0.6 | 0.0 | 0.0 | 0.0 | 0.7 | 0.1 | 2.1 |
| 0.6 to 1.2 | 0.1 | 6.5 | 33.0 | 20.3 | 53.1 | 223.6 |
| 1.2 to 1.8 | 0.1 | 6.1 | 17.8 | 38.4 | 79.9 | 233.9 |
| 1.8 to 2.3 | 0.2 | 13.4 | 38.2 | 51.1 | 92.7 | 294.9 |
| 2.3 to 2.9 | 0.2 | 14.3 | 51.2 | 72.1 | 115.2 | 340.4 |
| 2.9 to 3.5 | 0.3 | 10.9 | 47.7 | 106.7 | 156.8 | 372.9 |
| 3.5 to 4.1 | 0.5 | 22.7 | 71.9 | 115.7 | 232.9 | 461.1 |
| 4.1 to 4.7 | 1.0 | 36.0 | 101.0 | 177.7 | 291.4 | 574.9 |
| 4.7 to 5.3 | 1.5 | 42.3 | 107.0 | 202.5 | 291.7 | 563.3 |
| 5.3 to 5.8 | 1.9 | 49.8 | 126.1 | 258.6 | 370.8 | 647.9 |
| 5.8 to 6.4 | 2.2 | 54.1 | 127.2 | 246.3 | 414.2 | 620.8 |
| 6.4 to 7.0 | 3.4 | 64.4 | 169.5 | 309.1 | 504.8 | 724.8 |
| 7.0 to 7.6 | 4.7 | 69.8 | 185.9 | 323.0 | 558.2 | 737.8 |
| 7.6 to 8.2 | 5.2 | 71.0 | 184.1 | 345.8 | 538.6 | 701.3 |
| 8.2 to 8.8 | 5.7 | 66.4 | 177.1 | 322.2 | 539.4 | 640.1 |
| 8.8 to 9.3 | 5.2 | 50.9 | 143.2 | 269.9 | 417.9 | 486.6 |
| 9.3 to 9.9 | 5.4 | 49.8 | 137.6 | 263.1 | 390.3 | 442.5 |
| 9.9 to 10.5 | 7.2 | 55.5 | 152.0 | 289.8 | 444.6 | 471.5 |
| 10.5 to 11.1 | 7.1 | 54.3 | 143.8 | 268.3 | 421.5 | 426.8 |
| 11.1 to 11.7 | 7.1 | 48.2 | 130.6 | 241.7 | 368.0 | 363.8 |
| 11.7 to 12.3 | 8.3 | 49.8 | 132.4 | 260.9 | 392.4 | 369.9 |
| 12.3 to 12.8 | 7.3 | 40.6 | 107.4 | 213.9 | 325.3 | 293.6 |
| 12.8 to 13.4 | 7.7 | 41.1 | 107.5 | 207.8 | 327.2 | 281.5 |
| 13.4 to 14.0 | 8.1 | 38.9 | 101.6 | 198.6 | 320.7 | 262.5 |
| 14.0 to 14.6 | 6.0 | 28.6 | 76.0 | 141.4 | 228.0 | 184.6 |
| 14.6 to 15.2 | 5.9 | 28.8 | 73.2 | 138.3 | 214.1 | 172.4 |
| 15.2 to 15.8 | 3.1 | 13.8 | 35.6 | 67.5 | 108.4 | 83.2 |
| 15.8 to 16.3 | 1.0 | 3.7 | 10.4 | 17.7 | 30.2 | 22.4 |
| 17.5 to 18.1 | 3.2 | 16.1 | 39.1 | 79.8 | 120.3 | 83.3 |
| 18.1 to 18.7 | 11.0 | 55.9 | 151.8 | 269.8 | 412.6 | 289.6 |
| 18.7 to 19.3 | 4.9 | 25.1 | 65.0 | 117.5 | 186.7 | 126.5 |
| 19.3 to 19.8 | 3.7 | 19.0 | 50.0 | 86.6 | 140.1 | 94.8 |
| 20.4 to 21.0 | 3.5 | 17.6 | 46.5 | 85.5 | 133.7 | 86.5 |
| 21.6 to 22.2 | 4.1 | 22.8 | 57.7 | 116.2 | 177.1 | 113.7 |
| 22.2 to 22.8 | 2.2 | 12.2 | 32.1 | 61.1 | 93.7 | 60.4 |

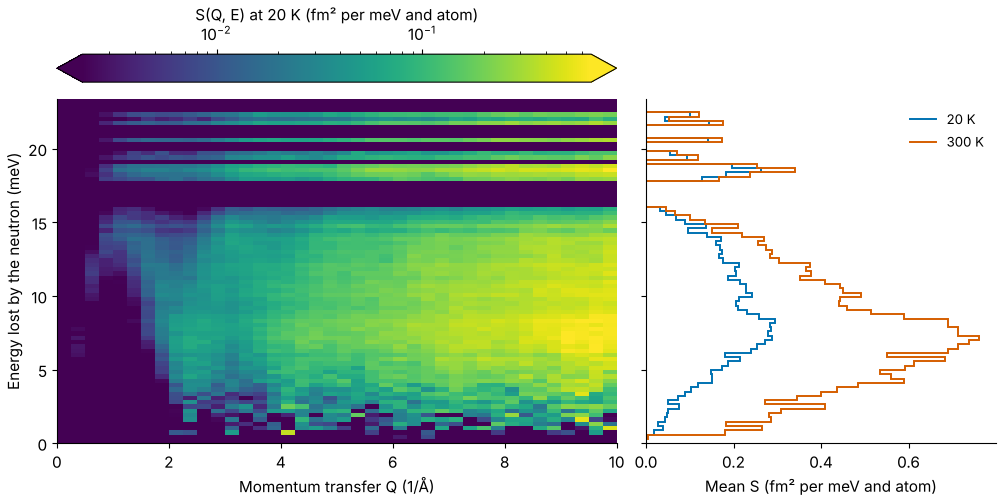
The coherent one-phonon scattering by a powder of ordering F2-1 at 20 K (left, on a logarithmic scale), and its mean over Q from 2 to 10 1/Å at two temperatures (right). The speckle comes from sampling 100 vectors in each shell of Q.

These are the peaks of the mean spectrum at 20 K. A peak is a bin, 0.29 meV wide, that stands over three combined standard errors above the dip between it and any higher one. The search starts after the first bin that lies wholly above 0.1 THz, and at most the ten highest are listed.

| Energy (meV) | THz | S (fm² per meV and atom) | Standard error of S over ten batches of directions |
| --- | --- | --- | --- |
| 5.7 | 1.38 | 0.2158 | ±0.0089 |
| 8.3 | 2.01 | 0.2937 | ±0.0046 |
| 10.1 | 2.43 | 0.2429 | ±0.0028 |
| 12.1 | 2.93 | 0.2135 | ±0.0039 |
| 13.9 | 3.35 | 0.1705 | ±0.0019 |
| 14.7 | 3.56 | 0.1371 | ±0.0030 |
| 18.5 | 4.48 | 0.2630 | ±0.0056 |
| 20.6 | 4.97 | 0.1417 | ±0.0018 |
| 21.7 | 5.26 | 0.1443 | ±0.0029 |
| 22.3 | 5.40 | 0.0995 | ±0.0021 |

## Ordering F2-6

The phonons are the learned potential's, from a supercell of 1584 atoms. In each of 40 shells of Q, 0.25 1/Å thick, 100 vectors were drawn at random. The table gives S(Q, E) in thousandths of fm² per meV and atom, averaged over ranges of Q in 1/Å. Empty rows are skipped. Below the optical modes the scattering comes from few of the vectors, and is the least sure. Warming fills the low modes, but its thermal factor also weakens every one-phonon line, so the warm spectrum can lie under the cold one at high energies.

| Energy (meV) | 20 K, Q 0 to 2 | 20 K, Q 2 to 4 | 20 K, Q 4 to 6 | 20 K, Q 6 to 8 | 20 K, Q 8 to 10 | 300 K, Q 2 to 10 |
| --- | --- | --- | --- | --- | --- | --- |
| 0.0 to 0.6 | 0.0 | 1.0 | 25.3 | 0.6 | 0.0 | 78.2 |
| 0.6 to 1.2 | 0.1 | 5.0 | 22.2 | 3.6 | 74.3 | 197.3 |
| 1.2 to 1.8 | 0.1 | 7.0 | 9.2 | 49.3 | 75.4 | 222.0 |
| 1.8 to 2.4 | 0.2 | 13.0 | 55.3 | 60.3 | 72.0 | 309.8 |
| 2.4 to 3.0 | 0.3 | 16.3 | 44.1 | 80.1 | 119.7 | 339.9 |
| 3.0 to 3.6 | 0.3 | 11.4 | 48.5 | 102.7 | 169.8 | 372.8 |
| 3.6 to 4.2 | 0.6 | 24.8 | 78.4 | 126.4 | 192.7 | 441.7 |
| 4.2 to 4.8 | 1.2 | 44.0 | 107.4 | 194.3 | 337.0 | 634.8 |
| 4.8 to 5.4 | 1.6 | 44.8 | 117.0 | 222.9 | 323.7 | 602.4 |
| 5.4 to 6.0 | 2.3 | 52.9 | 132.9 | 274.2 | 423.3 | 687.2 |
| 6.0 to 6.6 | 3.1 | 64.5 | 160.1 | 314.7 | 506.2 | 756.3 |
| 6.6 to 7.2 | 3.6 | 68.0 | 178.4 | 304.2 | 515.3 | 720.8 |
| 7.2 to 7.8 | 4.6 | 66.9 | 173.6 | 320.3 | 520.7 | 684.3 |
| 7.8 to 8.4 | 5.7 | 69.1 | 184.8 | 342.6 | 542.1 | 681.2 |
| 8.4 to 9.0 | 5.5 | 58.7 | 163.3 | 297.6 | 487.7 | 568.4 |
| 9.0 to 9.6 | 5.4 | 50.1 | 141.6 | 267.7 | 404.3 | 463.0 |
| 9.6 to 10.2 | 6.6 | 55.7 | 151.8 | 291.5 | 444.2 | 479.7 |
| 10.2 to 10.8 | 6.8 | 52.0 | 144.4 | 267.6 | 405.1 | 424.5 |
| 10.8 to 11.4 | 7.3 | 52.3 | 136.1 | 254.3 | 393.8 | 390.4 |
| 11.4 to 12.0 | 8.0 | 51.6 | 136.6 | 267.6 | 397.6 | 381.6 |
| 12.0 to 12.6 | 7.5 | 41.4 | 109.5 | 213.6 | 328.1 | 298.6 |
| 12.6 to 13.2 | 8.4 | 43.9 | 117.1 | 225.7 | 355.6 | 308.0 |
| 13.2 to 13.8 | 8.2 | 40.7 | 106.2 | 204.1 | 335.6 | 275.4 |
| 13.8 to 14.4 | 6.1 | 29.7 | 77.9 | 149.0 | 233.9 | 191.9 |
| 14.4 to 15.0 | 5.7 | 27.0 | 68.1 | 127.4 | 202.9 | 162.2 |
| 15.0 to 15.6 | 3.1 | 14.9 | 36.7 | 69.9 | 113.4 | 86.8 |
| 15.6 to 16.2 | 2.2 | 8.9 | 24.8 | 44.9 | 74.2 | 55.5 |
| 17.4 to 18.0 | 1.9 | 9.5 | 25.1 | 48.0 | 76.8 | 51.3 |
| 18.0 to 18.6 | 7.6 | 38.2 | 101.4 | 181.4 | 278.4 | 193.9 |
| 18.6 to 19.2 | 7.3 | 37.3 | 96.4 | 177.1 | 274.0 | 186.7 |
| 19.2 to 19.8 | 1.8 | 8.8 | 24.0 | 39.9 | 68.9 | 44.1 |
| 19.8 to 20.4 | 1.8 | 9.2 | 25.0 | 44.3 | 67.9 | 44.3 |
| 20.4 to 21.0 | 3.1 | 16.3 | 42.8 | 75.9 | 117.7 | 75.5 |
| 21.0 to 21.6 | 0.2 | 1.3 | 3.7 | 6.6 | 11.8 | 7.0 |
| 21.6 to 22.1 | 3.0 | 17.3 | 44.2 | 87.8 | 133.0 | 86.2 |
| 22.1 to 22.7 | 2.9 | 16.9 | 42.7 | 82.5 | 130.3 | 80.4 |
| 22.7 to 23.3 | 1.7 | 7.5 | 20.6 | 43.1 | 63.0 | 38.7 |

These are the peaks of the mean spectrum at 20 K. A peak is a bin, 0.30 meV wide, that stands over three combined standard errors above the dip between it and any higher one. The search starts after the first bin that lies wholly above 0.1 THz, and at most the ten highest are listed.

| Energy (meV) | THz | S (fm² per meV and atom) | Standard error of S over ten batches of directions |
| --- | --- | --- | --- |
| 6.1 | 1.48 | 0.2745 | ±0.0052 |
| 6.7 | 1.63 | 0.2782 | ±0.0062 |
| 7.6 | 1.85 | 0.2946 | ±0.0038 |
| 10.0 | 2.42 | 0.2467 | ±0.0035 |
| 11.5 | 2.79 | 0.2240 | ±0.0042 |
| 12.7 | 3.08 | 0.1899 | ±0.0024 |
| 14.5 | 3.51 | 0.1335 | ±0.0024 |
| 15.7 | 3.80 | 0.0755 | ±0.0015 |
| 18.7 | 4.52 | 0.2178 | ±0.0047 |
| 22.3 | 5.39 | 0.1071 | ±0.0029 |

## Limits

The bars cover the sampling alone. Incoherent scattering, absorption, scattering by several phonons and the modes' widths are left out, as is which Q and E an instrument can reach.
